# Phonon polaritons: K2Na2Ca10Ag3HgCl28, polymorph F1

The nominal charges in K2Na2Ca10Ag3HgCl28 are K +1, Na +1, Ca +2, Ag +1, Hg +1 and Cl -1.

The state of this polymorph that was run is F1-1.

The modes are from r²SCAN+rVV10, and the response to a field from HSE06, in our DFT code. The log of the vibrations tells of the spins.

Light and a polar vibration of the same frequency mix into a phonon polariton. Its wave vector is k = 2πν√ε(ν), where ε(ν) is ε∞ plus each mode's S/(ν₀² − ν²). The strengths S follow from the Born charges and the modes, and are printed in the log of the infrared spectrum.

With ε∞ of 2.945, 2.924 and 2.895 along x, y and z, and without damping, these give the following. A dash marks a negative permittivity, at which no wave travels. Only the diagonal is used, which is approximate in a crystal of this low symmetry.

| cm⁻¹ | ε xx | ε yy | ε zz | k/2π along x, y, z's fields (cm⁻¹) |
| --- | --- | --- | --- | --- |
| 5.4 | 7.69 | 7.50 | 9.71 | 15 15 17 |
| 10.4 | 7.74 | 7.55 | 9.92 | 29 29 33 |
| 15.4 | 7.84 | 7.66 | 10.34 | 43 43 50 |
| 20.4 | 8.00 | 7.84 | 11.20 | 58 57 68 |
| 25.4 | 8.36 | 8.25 | 13.79 | 73 73 94 |
| 30.4 | 14.89 | 8.96 | 16.32 | 117 91 123 |
| 35.4 | 7.03 | 7.85 | 9.78 | 94 99 111 |
| 40.4 | 8.45 | 8.54 | 24.32 | 117 118 199 |
| 45.4 | 8.75 | 7.08 | 5.51 | 134 121 107 |
| 50.4 | 10.46 | 10.30 | 12.28 | 163 162 177 |
| 55.4 | -168.42 | 2.74 | -26.56 | – 92 – |
| 60.4 | -5.29 | -17.51 | 3.17 | – – 108 |
| 65.4 | 4.28 | 5.19 | 7.24 | 135 149 176 |
| 70.4 | 8.81 | 7.48 | 3.46 | 209 193 131 |
| 75.4 | 9.43 | 13.89 | 8.34 | 232 281 218 |
| 80.4 | 11.44 | 9.02 | 9.88 | 272 242 253 |
| 85.4 | 11.06 | 11.64 | 11.92 | 284 291 295 |
| 90.4 | 34.01 | 7.22 | 7.19 | 527 243 242 |
| 95.4 | 3.98 | 6.63 | 8.88 | 190 246 284 |
| 100.4 | 4.86 | 8.13 | -1.57 | 221 286 – |
| 105.4 | 7.13 | -10.49 | -59.93 | 281 – – |
| 110.4 | 22.45 | 12.12 | 84.92 | 523 384 1017 |
| 115.4 | 4.04 | 14.89 | 3.93 | 232 445 229 |
| 120.4 | 8.04 | 5.80 | 6.66 | 341 290 311 |
| 125.4 | 0.82 | 6.55 | 5.57 | 114 321 296 |
| 130.4 | 2.12 | 5.53 | 8.51 | 190 307 380 |
| 135.4 | 11.48 | -2.52 | 9.31 | 459 – 413 |
| 140.4 | 16.75 | 4.46 | 8.18 | 575 297 402 |
| 145.4 | 1.56 | 4.38 | 5.43 | 182 304 339 |
| 150.4 | 5.38 | 39.92 | 1.33 | 349 950 174 |
| 155.4 | 8.35 | 6.30 | 59.43 | 449 390 1198 |
| 160.4 | -5.33 | -0.97 | -5.81 | – – – |
| 165.4 | -1.93 | -6.33 | 7.72 | – – 459 |
| 170.4 | -1.18 | -1.12 | -0.04 | – – – |
| 175.4 | 337.10 | 284.58 | 65.15 | 3220 2959 1416 |
| 180.4 | 4.56 | 3.40 | 3.66 | 385 332 345 |
| 185.4 | 4.33 | 6.41 | 0.13 | 386 469 66 |
| 190.4 | 19.51 | 18.51 | 2.09 | 841 819 275 |
| 195.4 | 6.46 | 6.47 | 3.77 | 497 497 379 |
| 200.4 | 14.39 | 47.17 | 9.33 | 760 1376 612 |
| 205.4 | 42.96 | 9.92 | 4.98 | 1346 647 459 |
| 210.4 | 26.60 | 11.28 | 4.54 | 1085 707 448 |
| 215.4 | -58.25 | -60.63 | 2.18 | – – 318 |
| 220.4 | -4.10 | 24.01 | -1.19 | – 1080 – |
| 225.4 | 69.47 | 0.90 | 4.76 | 1879 214 492 |
| 230.4 | -1.78 | -2.34 | 6.56 | – – 590 |
| 235.4 | 2.08 | 0.10 | 9.35 | 340 74 720 |
| 240.4 | -1.24 | 2.59 | 14.35 | – 387 911 |
| 245.4 | 34.27 | 7.84 | 74.52 | 1437 687 2118 |
| 250.4 | -44.47 | 4.66 | -47.78 | – 541 – |
| 255.4 | -5.61 | 40.10 | 13.28 | – 1617 931 |
| 260.4 | -5.95 | -25.52 | -9.22 | – – – |
| 265.4 | -14.15 | -4.38 | -16.50 | – – – |
| 270.4 | -16.60 | -3.60 | -11.47 | – – – |
| 275.4 | -0.93 | -2.33 | -2.91 | – – – |
| 280.4 | -0.66 | -3.03 | 0.51 | – – 199 |
| 285.4 | -2.02 | -2.02 | -2.51 | – – – |
| 290.4 | -1.13 | -1.24 | -1.39 | – – – |
| 295.4 | -0.63 | -0.73 | -0.81 | – – – |
| 300.4 | -0.27 | -0.35 | -0.41 | – – – |
| 305.4 | 0.01 | -0.05 | -0.09 | 31 – – |
| 310.4 | 0.24 | 0.19 | 0.16 | 153 136 126 |
| 315.4 | 0.44 | 0.40 | 0.38 | 209 199 194 |
| 320.4 | 0.61 | 0.58 | 0.56 | 250 243 240 |
| 325.4 | 0.76 | 0.73 | 0.72 | 283 278 275 |
| 330.4 | 0.89 | 0.86 | 0.85 | 311 307 305 |
| 335.4 | 1.00 | 0.98 | 0.98 | 336 332 331 |
| 340.4 | 1.11 | 1.09 | 1.08 | 359 355 354 |
| 345.4 | 1.20 | 1.19 | 1.18 | 379 376 376 |
| 350.4 | 1.29 | 1.27 | 1.27 | 398 395 395 |
| 355.4 | 1.37 | 1.35 | 1.35 | 416 413 413 |
| 360.4 | 1.44 | 1.42 | 1.42 | 433 430 430 |
| 365.4 | 1.51 | 1.49 | 1.49 | 449 446 446 |
| 370.4 | 1.57 | 1.55 | 1.55 | 464 462 461 |
| 375.4 | 1.63 | 1.61 | 1.61 | 479 476 476 |
| 380.4 | 1.68 | 1.66 | 1.66 | 493 491 490 |
| 385.4 | 1.73 | 1.71 | 1.71 | 507 504 504 |

Where some of the whole tensor's principal values are negative and others positive the crystal is hyperbolic, and guides light on cones. These are the ranges over which the number of negative values stays the same, leaving out those narrower than 3 cm⁻¹:

| From (cm⁻¹) | To (cm⁻¹) | Signs |
| --- | --- | --- |
| 222 | 226 | one principal value negative |
| 272 | 275 | all three negative |
| 279 | 282 | two negative |
| 282 | 304 | all three negative |

A flat face binds a surface polariton near where ε rises through −1, and a small sphere resonates where it rises through −2. Taking each axis as if it were isotropic, and leaving out crossings that lie within 1 cm⁻¹ of a mode with strength along that axis:

| Axis | ε = −1 (cm⁻¹) | ε = −2 (cm⁻¹) |
| --- | --- | --- |
| x | 114, 228, 231, 263, 275, 280, 292 | 114, 228, 230, 263, 274, 279, 285 |
| y | 120, 232, 267, 293 | 231, 259, 266, 271, 276, 285 |
| z | 44, 185, 263, 279, 294 | 184, 263, 278, 287 |

With a break of under 0.5 cm⁻¹ taken as none, the widest band in which ε is under −1 is 281.7–291.5 cm⁻¹ along x, 276.8–292.6 cm⁻¹ along y and 281.7–293.5 cm⁻¹ along z. Such a band can end within 1 cm⁻¹ of a mode, and so at a crossing that the table leaves out.

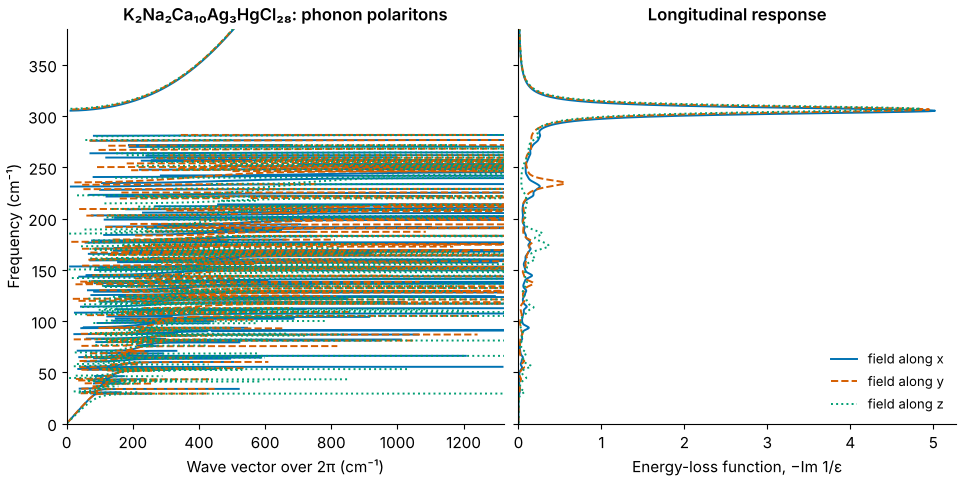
Left: the dispersion of light in polymorph F1 of K2Na2Ca10Ag3HgCl28, without damping, for a field along each Cartesian axis. No wave travels where a curve is missing. Right: the energy-loss function with the assumed widths, which peaks at the longitudinal frequencies.

The widest ranges over which it is hyperbolic without a break, on a grid with steps of 0.06 cm⁻¹, are 222–236, 167–175 and 214–222 cm⁻¹.
